# Inelastic neutron scattering: CsRbZn3AuH9, polymorph S67

The nominal charges in CsRbZn3AuH9 are Cs +1, Rb +1, Zn +2, Au +1 and H -1.

The phonons here are calculated in the learned interatomic potential that was used for the structure search.

A neutron that creates a phonon loses that phonon's energy, so the scattering at each momentum transfer Q maps the spectrum. For one mode of angular frequency ω and eigenvector e, the strength is |Σ b·exp(−Q·U·Q/2)·(Q·e)/√m|²·(n + 1)·ħ/(2ω). Σ runs over the primitive cell's N atoms, b is the natural element's coherent scattering length in pymatgen's table, U the atom's mean square displacement, m its mass and n the mode's occupation. The dynamical matrix is taken at Q with the atoms' positions in its phases, so e already holds the phase factor through which the atoms interfere. S(Q, E) is the sum of the strengths in an energy bin, averaged over the directions of Q, and divided by N and by the bin's width. Modes under 0.1 THz are left out.

## Polymorph S67

The phonons are the learned potential's, from a supercell of 360 atoms. In each of 40 shells of Q, 0.25 1/Å thick, 100 vectors were drawn at random. The table gives S(Q, E) in thousandths of fm² per meV and atom, averaged over ranges of Q in 1/Å. Empty rows are skipped. Below the optical modes the scattering comes from few of the vectors, and is the least sure. Warming fills the low modes, but its thermal factor also weakens every one-phonon line, so the warm spectrum can lie under the cold one at high energies.

| Energy (meV) | 20 K, Q 0 to 2 | 20 K, Q 2 to 4 | 20 K, Q 4 to 6 | 20 K, Q 6 to 8 | 20 K, Q 8 to 10 | 300 K, Q 2 to 10 |
| --- | --- | --- | --- | --- | --- | --- |
| 0.0 to 2.6 | 6.0 | 36.5 | 62.6 | 96.2 | 134.2 | 261.3 |
| 2.6 to 5.2 | 13.2 | 77.8 | 125.2 | 206.0 | 253.9 | 343.8 |
| 5.2 to 7.7 | 16.4 | 80.7 | 118.9 | 191.9 | 256.5 | 209.5 |
| 7.7 to 10.3 | 13.5 | 68.6 | 91.3 | 140.1 | 190.1 | 126.5 |
| 10.3 to 12.9 | 4.3 | 27.3 | 39.6 | 65.3 | 78.2 | 49.5 |
| 12.9 to 15.5 | 16.2 | 39.7 | 23.6 | 27.9 | 31.0 | 23.1 |
| 15.5 to 18.1 | 2.6 | 15.2 | 27.5 | 46.7 | 65.7 | 31.6 |
| 18.1 to 20.7 | 11.7 | 39.7 | 28.3 | 21.7 | 19.5 | 13.1 |
| 20.7 to 23.2 | 2.0 | 10.2 | 16.6 | 30.2 | 39.8 | 16.2 |
| 23.2 to 25.8 | 11.7 | 40.4 | 43.4 | 40.6 | 49.8 | 23.5 |
| 25.8 to 28.4 | 4.2 | 13.5 | 9.3 | 4.0 | 1.8 | 1.7 |
| 28.4 to 31.0 | 3.6 | 10.3 | 4.5 | 4.0 | 3.3 | 1.5 |
| 31.0 to 33.6 | 7.3 | 27.7 | 21.9 | 9.6 | 3.3 | 6.1 |
| 33.6 to 36.2 | 3.1 | 11.8 | 9.4 | 4.4 | 2.6 | 2.3 |
| 36.2 to 38.7 | 5.6 | 15.8 | 8.5 | 10.6 | 8.9 | 3.1 |
| 38.7 to 41.3 | 3.2 | 19.5 | 27.9 | 23.3 | 16.6 | 8.9 |
| 41.3 to 43.9 | 8.0 | 30.6 | 30.1 | 20.5 | 11.2 | 7.8 |
| 43.9 to 46.5 | 4.2 | 15.6 | 25.8 | 21.9 | 13.8 | 7.3 |
| 46.5 to 49.1 | 1.4 | 11.8 | 17.0 | 16.6 | 10.1 | 5.6 |
| 49.1 to 51.7 | 2.0 | 19.0 | 33.1 | 26.5 | 14.8 | 8.1 |
| 51.7 to 54.2 | 2.9 | 19.3 | 32.2 | 29.5 | 17.9 | 9.7 |
| 54.2 to 56.8 | 2.5 | 18.6 | 33.4 | 27.2 | 13.3 | 7.0 |
| 56.8 to 59.4 | 1.3 | 9.4 | 16.8 | 12.0 | 5.6 | 3.0 |
| 59.4 to 62.0 | 2.1 | 13.0 | 22.8 | 19.9 | 13.4 | 7.1 |
| 64.6 to 67.2 | 3.7 | 19.2 | 34.4 | 33.4 | 21.6 | 11.2 |
| 67.2 to 69.7 | 1.7 | 9.3 | 16.6 | 15.6 | 11.4 | 5.3 |
| 69.7 to 72.3 | 1.0 | 6.4 | 10.5 | 10.5 | 7.1 | 3.5 |
| 72.3 to 74.9 | 1.8 | 11.5 | 20.7 | 19.3 | 14.5 | 7.8 |
| 74.9 to 77.5 | 3.8 | 25.7 | 47.5 | 49.5 | 33.2 | 17.7 |
| 77.5 to 80.1 | 4.5 | 23.9 | 43.3 | 42.0 | 33.4 | 17.4 |
| 80.1 to 82.6 | 1.7 | 7.7 | 13.5 | 14.9 | 12.4 | 6.0 |
| 82.6 to 85.2 | 2.1 | 10.8 | 19.6 | 20.1 | 16.0 | 8.2 |
| 85.2 to 87.8 | 0.6 | 3.0 | 5.7 | 5.4 | 4.4 | 2.3 |
| 87.8 to 90.4 | 2.1 | 9.2 | 16.7 | 18.8 | 13.3 | 6.8 |
| 90.4 to 93.0 | 2.2 | 10.2 | 17.4 | 19.9 | 15.7 | 7.5 |
| 100.7 to 103.3 | 1.6 | 8.4 | 15.5 | 16.9 | 13.9 | 6.3 |
| 103.3 to 105.9 | 1.7 | 8.4 | 14.9 | 17.5 | 13.3 | 5.9 |
| 126.6 to 129.1 | 1.2 | 6.6 | 11.5 | 14.3 | 12.4 | 5.3 |
| 129.1 to 131.7 | 1.4 | 7.5 | 16.2 | 18.8 | 15.7 | 6.9 |
| 136.9 to 139.5 | 0.6 | 3.1 | 7.5 | 8.2 | 6.9 | 3.1 |
| 139.5 to 142.1 | 1.2 | 5.1 | 10.4 | 12.4 | 11.5 | 4.4 |
| 142.1 to 144.6 | 0.8 | 4.4 | 9.1 | 9.9 | 9.2 | 3.6 |
| 147.2 to 149.8 | 1.5 | 7.9 | 16.4 | 19.6 | 17.4 | 7.6 |
| 149.8 to 152.4 | 0.8 | 4.7 | 9.8 | 10.6 | 10.8 | 4.4 |
| 157.5 to 160.1 | 1.0 | 6.0 | 11.5 | 14.8 | 14.2 | 5.8 |
| 160.1 to 162.7 | 0.0 | 0.0 | 0.1 | 0.2 | 0.2 | 0.1 |
| 162.7 to 165.3 | 0.5 | 3.4 | 6.9 | 8.7 | 8.2 | 3.1 |
| 165.3 to 167.9 | 0.4 | 2.4 | 4.3 | 5.1 | 5.5 | 2.0 |
| 186.0 to 188.5 | 0.9 | 4.7 | 9.8 | 12.2 | 10.9 | 4.3 |
| 191.1 to 193.7 | 0.4 | 2.2 | 4.8 | 6.2 | 5.5 | 2.2 |
| 193.7 to 196.3 | 2.1 | 12.0 | 24.1 | 30.8 | 25.8 | 10.1 |
| 196.3 to 198.9 | 0.8 | 4.9 | 9.0 | 12.2 | 10.4 | 4.1 |
| 198.9 to 201.5 | 0.1 | 0.5 | 1.1 | 1.2 | 0.9 | 0.3 |
| 201.5 to 204.0 | 0.7 | 4.2 | 7.7 | 9.9 | 7.9 | 2.6 |
| 211.8 to 214.4 | 0.8 | 4.4 | 8.3 | 9.9 | 8.5 | 3.1 |
| 214.4 to 217.0 | 0.8 | 4.3 | 8.0 | 9.6 | 7.6 | 2.6 |
| 529.5 to 532.0 | 0.1 | 1.3 | 2.6 | 1.3 | 0.2 | 0.3 |
| 532.0 to 534.6 | 0.2 | 2.9 | 4.3 | 1.7 | 0.2 | 0.3 |

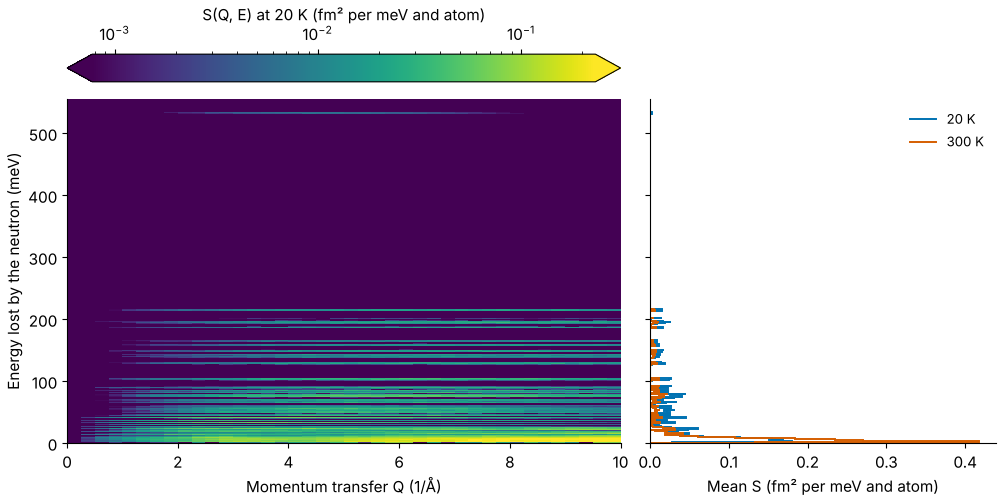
The coherent one-phonon scattering by a powder of S67 at 20 K (left, on a logarithmic scale), and its mean over Q from 2 to 10 1/Å at two temperatures (right). The speckle comes from sampling 100 vectors in each shell of Q.

These are the peaks of the mean spectrum at 20 K. A peak is a bin, 1.29 meV wide, that stands over three combined standard errors above the dip between it and any higher one. The search starts after the first bin that lies wholly above 0.1 THz, and at most the ten highest are listed.

| Energy (meV) | THz | S (fm² per meV and atom) | Standard error of S over ten batches of directions |
| --- | --- | --- | --- |
| 3.2 | 0.78 | 0.1801 | ±0.0045 |
| 5.8 | 1.41 | 0.1689 | ±0.0023 |
| 16.1 | 3.90 | 0.0500 | ±0.0009 |
| 18.7 | 4.53 | 0.0360 | ±0.0007 |
| 23.9 | 5.78 | 0.0606 | ±0.0008 |
| 42.0 | 10.15 | 0.0462 | ±0.0007 |
| 66.5 | 16.08 | 0.0344 | ±0.0007 |
| 73.0 | 17.64 | 0.0321 | ±0.0006 |
| 75.5 | 18.27 | 0.0406 | ±0.0005 |
| 79.4 | 19.20 | 0.0462 | ±0.0008 |

## Limits

As a test, six supercells were drawn from the harmonic phonons' own distribution of displacements, with zero-point motion. This is the rms force that the harmonic constants miss in them, as a share of the whole, at the first of 100, 300 and 600 K where it passes 40%. A large share need not shift an element's mean frequency much.

| T (K) | All atoms of S67 | H | Zn | Rb | Cs | Au |
| --- | --- | --- | --- | --- | --- | --- |
| 100 | 77% | 81% | 42% | 53% | 55% | 43% |

The bars cover the sampling alone. Incoherent scattering, absorption, scattering by several phonons and the modes' widths are left out, as is which Q and E an instrument can reach. For these phonons DFT's structure of S67 was relaxed afresh in the learned potential, which changed it by 2.4% in volume and up to 0.93 Å in an atom's place. The phonons are those of the result, which can differ from the search's structure too. In S67 77% of the rms force at 100 K isn't harmonic, so its values at that temperature and above are rough. No separate long-range electric term is added to the phonons, so the splitting of longitudinal from transverse optical modes is missing at Γ and rough near it. Ordinary hydrogen scatters mostly incoherently, so a measured spectrum would follow its own motion instead.
